# Charges and bonding: CaSm5Po4P3, polymorph S192

The nominal charges in CaSm5Po4P3 are Ca +2, Sm +3, Po -2 and P -3.

It is one ordered structure, in space group P1.

Bader's analysis divides space at the surfaces across which the electron density has no gradient, so that each nucleus has a basin. The basins were found in the density of all electrons, rebuilt from the projector-augmented waves, with the weights of Yu and Trinkle in critic2. The smooth valence density was then added up in them, since a grid can't resolve the cusps at the nuclei.

The cell has 26 atoms, and these vectors in Å, which fix the axes x, y and z and all fractional coordinates: a₁ = (7.4625, 0.0274, 0.0067); a₂ = (2.5350, 9.4955, -0.0551); a₃ = (0.0537, -0.0622, 11.4237). The 4f electrons of Sm are kept in the core, so their levels, moments and transitions are left out. The density is that of r²SCAN+rVV10 in VASP at 600 eV, on a 3×3×2 mesh of k-points, and is tabulated on a grid of 108×144×180 points.

```
       N       E                     dE             d eps       ncg     rms          rms(c)
DAV:   1    -0.881017018368E+03   -0.88102E+03   -0.77919E+00  4456   0.129E+01    0.229E+00
DAV:   2    -0.881027528035E+03   -0.10510E-01   -0.10393E+00  5688   0.444E+00    0.223E+00
DAV:   3    -0.880997386120E+03    0.30142E-01   -0.19977E-01  5944   0.197E+00    0.176E+00
DAV:   4    -0.881000421619E+03   -0.30355E-02   -0.36162E-02  5544   0.988E-01    0.816E-01
DAV:   5    -0.880996771994E+03    0.36496E-02   -0.26665E-02  5560   0.587E-01    0.274E-01
DAV:   6    -0.880997576762E+03   -0.80477E-03   -0.89474E-03  5520   0.348E-01    0.118E-01
DAV:   7    -0.880997614941E+03   -0.38179E-04   -0.92223E-04  4976   0.943E-02    0.123E-01
DAV:   8    -0.880997614588E+03    0.35240E-06   -0.27414E-05  3192   0.293E-02
   1 F= -.88099761E+03 E0= -.88099761E+03  d E =-.673833E-08
```

This is critic2's table, with the atoms in order of atomic number. Volumes are in bohr³, each of 0.14818 Å³. The last column has the valence electrons in each basin, and the columns cp, ncp and mult, which label the sites, aren't used. Nor are Pop and Lap, the sums of the whole density and its Laplacian, which the cusps spoil.

```
* Integrated atomic properties
# Integrable properties 1 to 4
# Id   cp   ncp   Name  Z   mult     Volume            Pop             Lap          electrons
  1    1    1      P    15  --   2.49090866E+02  1.67849146E+01 -1.69715147E+00  6.67995122E+00
  2    2    2      P    15  --   2.41325231E+02  1.65129415E+01 -5.57648622E-02  6.68215957E+00
  3    3    3      P    15  --   2.51969803E+02  1.64776377E+01 -1.41536156E+00  6.69267343E+00
  4    4    4      P    15  --   2.28251169E+02  1.65550470E+01  1.40955546E+00  6.74903148E+00
  5    5    5      P    15  --   2.34328669E+02  1.67347364E+01  6.96779049E-01  6.78097839E+00
  6    6    6      P    15  --   2.33264164E+02  1.66467189E+01  1.45631414E+00  6.77998869E+00
  7    7    7      Ca   20  --   9.94838686E+01  1.80051836E+01 -1.52644947E-01  8.54907980E+00
  8    8    8      Ca   20  --   9.91583800E+01  1.81177972E+01  2.70847566E-01  8.55433061E+00
  9    9    9      Sm   62  --   1.35619736E+02  5.78333905E+01  1.21311815E+00  9.36273169E+00
  10   10   10     Sm   62  --   1.38666922E+02  5.79710700E+01 -6.38386707E-01  9.36208813E+00
  11   11   11     Sm   62  --   1.40809765E+02  5.81784206E+01  1.46439370E+00  9.34372962E+00
  12   12   12     Sm   62  --   1.37203250E+02  5.82542654E+01  4.06979153E-01  9.34090825E+00
  13   13   13     Sm   62  --   1.35771935E+02  5.83023653E+01  4.30992410E-01  9.34396542E+00
  14   14   14     Sm   62  --   1.34284589E+02  5.90710561E+01  1.13555843E+00  9.35806281E+00
  15   15   15     Sm   62  --   1.37190096E+02  6.06236904E+01  1.57073844E+00  9.38597715E+00
  16   16   16     Sm   62  --   1.35350201E+02  5.72960876E+01  8.35658513E-01  9.36556658E+00
  17   17   17     Sm   62  --   1.34993401E+02  5.75118618E+01  2.28630561E+00  9.35845245E+00
  18   18   18     Sm   62  --   1.35747922E+02  5.79112638E+01  2.05654509E-01  9.34623820E+00
  19   19   19     Po   84  --   3.02088635E+02  8.95380515E+01 -7.94555658E-01  1.91253164E+01
  20   20   20     Po   84  --   2.97595067E+02  8.33422162E+01 -4.02554175E-02  1.91262515E+01
  21   21   21     Po   84  --   2.97378836E+02  8.24795870E+01 -2.66434178E+00  1.91090124E+01
  22   22   22     Po   84  --   3.16659195E+02  8.34007247E+01  1.68841898E+00  1.90666287E+01
  23   23   23     Po   84  --   3.05616361E+02  8.44236916E+01 -1.74749935E+00  1.91470455E+01
  24   24   24     Po   84  --   3.19746587E+02  7.91338439E+01 -1.49560253E+00  1.91462426E+01
  25   25   25     Po   84  --   3.18842244E+02  8.13798059E+01 -1.51065784E+00  1.91347138E+01
  26   26   26     Po   84  --   2.96681759E+02  7.92957226E+01 -2.85909200E+00  1.91088761E+01
------------------------------------------------------------------------------------------------
  Sum                            5.45711865E+03  1.38178209E+03 -3.68860498E-12  3.04000000E+02
```

critic2 took 8.5 s, reading the grids included, with 16 threads (Intel(R) Xeon(R) Processor @ 2.80GHz).

The basins hold 304.000 of the cell's 304 valence electrons, and fill 808.66 of its 808.66 Å³. An atom's charge is the valence count that the calculation gives it, less the electrons N in its basin. Its radius is that of a sphere of the basin's volume.

| Site | Atoms | Fractional position | Valence | N | Charge (e) | Volume (Å³) | Radius (Å) |
| --- | --- | --- | --- | --- | --- | --- | --- |
| Ca1 | 1 | 0.780 0.407 0.525 | 10 | 8.549 | +1.451 | 14.74 | 1.52 |
| Ca2 | 1 | 0.224 0.586 0.471 | 10 | 8.554 | +1.446 | 14.69 | 1.52 |
| Sm1 | 1 | 0.636 0.341 0.880 | 11 | 9.363 | +1.637 | 20.10 | 1.69 |
| Sm2 | 1 | 0.383 0.662 0.122 | 11 | 9.362 | +1.638 | 20.55 | 1.70 |
| Sm3 | 1 | 0.905 0.943 0.646 | 11 | 9.344 | +1.656 | 20.87 | 1.71 |
| Sm4 | 1 | 0.902 0.467 0.194 | 11 | 9.341 | +1.659 | 20.33 | 1.69 |
| Sm5 | 1 | 0.374 0.201 0.587 | 11 | 9.344 | +1.656 | 20.12 | 1.69 |
| Sm6 | 1 | 0.501 0.255 0.270 | 11 | 9.358 | +1.642 | 19.90 | 1.68 |
| Sm7 | 1 | 0.777 0.869 0.031 | 11 | 9.386 | +1.614 | 20.33 | 1.69 |
| Sm8 | 1 | 0.053 0.065 0.336 | 11 | 9.366 | +1.634 | 20.06 | 1.69 |
| Sm9 | 1 | 0.069 0.538 0.806 | 11 | 9.358 | +1.642 | 20.00 | 1.68 |
| Sm10 | 1 | 0.534 0.717 0.742 | 11 | 9.346 | +1.654 | 20.12 | 1.69 |
| Po1 | 1 | 0.149 0.828 0.889 | 18 | 19.125 | -1.125 | 44.76 | 2.20 |
| Po2 | 1 | 0.274 0.383 0.035 | 18 | 19.126 | -1.126 | 44.10 | 2.19 |
| Po3 | 1 | 0.554 0.036 0.819 | 18 | 19.109 | -1.109 | 44.07 | 2.19 |
| Po4 | 1 | 0.415 0.970 0.173 | 18 | 19.067 | -1.067 | 46.92 | 2.24 |
| Po5 | 1 | 0.012 0.235 0.748 | 18 | 19.147 | -1.147 | 45.29 | 2.21 |
| Po6 | 1 | 0.986 0.756 0.264 | 18 | 19.146 | -1.146 | 47.38 | 2.24 |
| Po7 | 1 | 0.314 0.886 0.527 | 18 | 19.135 | -1.135 | 47.25 | 2.24 |
| Po8 | 1 | 0.863 0.169 0.096 | 18 | 19.109 | -1.109 | 43.96 | 2.19 |
| P1 | 1 | 0.566 0.519 0.312 | 5 | 6.680 | -1.680 | 36.91 | 2.07 |
| P2 | 1 | 0.715 0.128 0.466 | 5 | 6.682 | -1.682 | 35.76 | 2.04 |
| P3 | 1 | 0.866 0.669 0.617 | 5 | 6.693 | -1.693 | 37.34 | 2.07 |
| P4 | 1 | 0.717 0.599 0.966 | 5 | 6.749 | -1.749 | 33.82 | 2.01 |
| P5 | 1 | 0.144 0.320 0.390 | 5 | 6.781 | -1.781 | 34.72 | 2.02 |
| P6 | 1 | 0.429 0.463 0.683 | 5 | 6.780 | -1.780 | 34.57 | 2.02 |

For an error bar the charges were found again in r²SCAN with lighter settings: 500 eV, a 2×2×2 mesh, a grid of 90×120×144 points and no rVV10.

```
* Integrated atomic properties
# Integrable properties 1 to 4
# Id   cp   ncp   Name  Z   mult     Volume            Pop             Lap          electrons
  1    1    1      P    15  --   2.48701836E+02  1.77787678E+01 -1.87641965E+00  6.67569929E+00
  2    2    2      P    15  --   2.41028420E+02  1.63572655E+01 -6.93792074E-01  6.68071836E+00
  3    3    3      P    15  --   2.51761711E+02  1.71800603E+01 -3.48347406E+00  6.69017554E+00
  4    4    4      P    15  --   2.28219935E+02  1.66184632E+01  2.06322846E+00  6.75183971E+00
  5    5    5      P    15  --   2.34158964E+02  1.69156520E+01 -2.35599825E-02  6.78013079E+00
  6    6    6      P    15  --   2.33111295E+02  1.61978049E+01  1.55507094E+01  6.77907641E+00
  7    7    7      Ca   20  --   9.96115600E+01  1.86169662E+01  8.11888437E-01  8.54943831E+00
  8    8    8      Ca   20  --   9.93090669E+01  1.83699977E+01  3.64000980E-01  8.55402721E+00
  9    9    9      Sm   62  --   1.35722733E+02  6.26607564E+01  1.19182070E+00  9.36113415E+00
  10   10   10     Sm   62  --   1.38814393E+02  5.43576578E+01 -1.01956292E+00  9.36125428E+00
  11   11   11     Sm   62  --   1.41027084E+02  5.84458619E+01  3.10763377E+00  9.34317353E+00
  12   12   12     Sm   62  --   1.37368506E+02  7.07915300E+01  7.97386133E+00  9.33912478E+00
  13   13   13     Sm   62  --   1.35853669E+02  5.70847742E+01  1.02858331E+00  9.34253523E+00
  14   14   14     Sm   62  --   1.34390246E+02  6.00815184E+01  2.17290428E+00  9.35725115E+00
  15   15   15     Sm   62  --   1.37207854E+02  5.83450321E+01 -1.97237181E+00  9.38189555E+00
  16   16   16     Sm   62  --   1.35449598E+02  5.62547838E+01 -6.93335401E-01  9.36342635E+00
  17   17   17     Sm   62  --   1.35116255E+02  5.98269995E+01  6.37367490E+00  9.35780418E+00
  18   18   18     Sm   62  --   1.35930469E+02  1.12397931E+02  1.27342301E+00  9.34508021E+00
  19   19   19     Po   84  --   3.01936272E+02  7.80417308E+01 -1.80030490E+00  1.91269829E+01
  20   20   20     Po   84  --   2.97408672E+02  9.15699666E+01 -2.56129287E-01  1.91275059E+01
  21   21   21     Po   84  --   2.97359657E+02  9.22798668E+01 -1.82314603E+01  1.91126332E+01
  22   22   22     Po   84  --   3.16911968E+02  7.79385857E+01  2.33080286E+00  1.90715067E+01
  23   23   23     Po   84  --   3.05667936E+02  8.92732150E+01 -5.21281678E+00  1.91492210E+01
  24   24   24     Po   84  --   3.19694100E+02  7.98225409E+01 -3.90403034E+00  1.91492698E+01
  25   25   25     Po   84  --   3.18688180E+02  7.96032868E+01 -7.34015173E-01  1.91361967E+01
  26   26   26     Po   84  --   2.96668270E+02  8.20991903E+01 -4.34125873E+00  1.91128938E+01
------------------------------------------------------------------------------------------------
  Sum                            5.45711865E+03  1.45891021E+03 -1.92965643E-11  3.03999995E+02
```

critic2 took 4.1 s, reading the grids included, with 16 threads (Intel(R) Xeon(R) Processor).

Then they were found with those settings in the hybrid HSE06.

```
       N       E                     dE             d eps       ncg     rms          rms(c)
DAV:   1    -0.172024554999E+03   -0.17202E+03   -0.56946E+00  3656   0.924E+00    0.215E+00
DAV:   2    -0.172075926968E+03   -0.51372E-01   -0.37978E-01  4704   0.315E+00    0.213E+00
DAV:   3    -0.172067946543E+03    0.79804E-02   -0.33517E-02  3784   0.697E-01    0.159E+00
DAV:   4    -0.172066817600E+03    0.11289E-02   -0.15044E-02  2896   0.399E-01    0.119E+00
DAV:   5    -0.172067181072E+03   -0.36347E-03   -0.43022E-03  2728   0.277E-01    0.901E-01
DAV:   6    -0.172067302455E+03   -0.12138E-03   -0.77372E-04  1968   0.220E-01    0.674E-01
DAV:   7    -0.172067361184E+03   -0.58729E-04   -0.61120E-04  1832   0.212E-01    0.508E-01
DAV:   8    -0.172067434519E+03   -0.73334E-04   -0.54530E-04  1832   0.186E-01    0.380E-01
DAV:   9    -0.172067505015E+03   -0.70496E-04   -0.42526E-04  1792   0.180E-01    0.286E-01
DAV:  10    -0.172067565985E+03   -0.60970E-04   -0.35360E-04  1792   0.152E-01    0.215E-01
DAV:  11    -0.172067615606E+03   -0.49622E-04   -0.27827E-04  1792   0.139E-01    0.162E-01
DAV:  12    -0.172067653693E+03   -0.38086E-04   -0.21837E-04  1792   0.117E-01    0.123E-01
DAV:  13    -0.172067681977E+03   -0.28284E-04   -0.16586E-04  1776   0.106E-01    0.931E-02
DAV:  14    -0.172067702406E+03   -0.20429E-04   -0.12466E-04  1768   0.867E-02
   1 F= -.17206770E+03 E0= -.17206770E+03  d E =-.100622E-16
```

```
* Integrated atomic properties
# Integrable properties 1 to 4
# Id   cp   ncp   Name  Z   mult     Volume            Pop             Lap          electrons
  1    1    1      P    15  --   2.48607706E+02  1.77763582E+01 -1.90946227E+00  6.67326127E+00
  2    2    2      P    15  --   2.40998769E+02  1.63513997E+01 -7.05869470E-01  6.67506625E+00
  3    3    3      P    15  --   2.51737186E+02  1.71778280E+01 -3.50697444E+00  6.68792530E+00
  4    4    4      P    15  --   2.27991887E+02  1.66038810E+01  1.94526341E+00  6.73726115E+00
  5    5    5      P    15  --   2.34124607E+02  1.69094355E+01 -3.29415996E-02  6.77419309E+00
  6    6    6      P    15  --   2.33028610E+02  1.61909878E+01  1.48651335E+01  6.77247087E+00
  7    7    7      Ca   20  --   9.95247785E+01  1.86082064E+01  7.84362857E-01  8.54091223E+00
  8    8    8      Ca   20  --   9.92460209E+01  1.83607251E+01  4.03153979E-01  8.54497268E+00
  9    9    9      Sm   62  --   1.35901566E+02  6.26737611E+01  1.00202880E+00  9.37408178E+00
  10   10   10     Sm   62  --   1.38920630E+02  5.43698264E+01 -1.10546235E+00  9.37411390E+00
  11   11   11     Sm   62  --   1.40964802E+02  5.84559498E+01  3.24025155E+00  9.35381672E+00
  12   12   12     Sm   62  --   1.37548002E+02  7.08045735E+01  8.16749746E+00  9.35214336E+00
  13   13   13     Sm   62  --   1.36010383E+02  5.70971511E+01  1.04412565E+00  9.35537204E+00
  14   14   14     Sm   62  --   1.34558910E+02  6.00960237E+01  2.19246290E+00  9.37212365E+00
  15   15   15     Sm   62  --   1.37459561E+02  5.83588664E+01 -1.98938879E+00  9.39587742E+00
  16   16   16     Sm   62  --   1.35644400E+02  5.62678658E+01 -7.45931069E-01  9.37700979E+00
  17   17   17     Sm   62  --   1.35272146E+02  5.98411017E+01  6.30011199E+00  9.37222632E+00
  18   18   18     Sm   62  --   1.36108435E+02  1.12411671E+02  1.43820556E+00  9.35872448E+00
  19   19   19     Po   84  --   3.01708502E+02  7.80304939E+01 -1.95129326E+00  1.91148362E+01
  20   20   20     Po   84  --   2.97183328E+02  9.15581359E+01 -1.61641938E-01  1.91149427E+01
  21   21   21     Po   84  --   2.97226731E+02  9.22695498E+01 -1.73266426E+01  1.91014625E+01
  22   22   22     Po   84  --   3.16937683E+02  7.79321936E+01  2.28314425E+00  1.90644932E+01
  23   23   23     Po   84  --   3.05628828E+02  8.92665770E+01 -5.11262379E+00  1.91421264E+01
  24   24   24     Po   84  --   3.19625659E+02  7.98147331E+01 -4.09675824E+00  1.91411233E+01
  25   25   25     Po   84  --   3.18651373E+02  7.95957258E+01 -7.66514085E-01  1.91284119E+01
  26   26   26     Po   84  --   2.96508149E+02  8.20881927E+01 -4.25423805E+00  1.91010466E+01
------------------------------------------------------------------------------------------------
  Sum                            5.45711865E+03  1.45891121E+03  1.24957822E-11  3.03999995E+02
```

The error bar is the root of the sum of the squares of the two changes in each element's mean. It covers the settings and the choice between these two functionals, and not the choice of how to divide space.

| Element | First run (e) | Lighter settings (e) | HSE06 (e) | ± |
| --- | --- | --- | --- | --- |
| Ca | +1.448 | +1.448 | +1.457 | 0.009 |
| Sm | +1.643 | +1.645 | +1.631 | 0.013 |
| Po | -1.120 | -1.123 | -1.114 | 0.010 |
| P | -1.727 | -1.726 | -1.720 | 0.006 |

Hirshfeld's rule divides space otherwise. It shares the density at each point among the atoms in proportion to their free, neutral densities, and usually gives smaller charges. Here it was applied to the smooth valence density of the first run.

```
* Integrated atomic properties
# Integrable properties 1 to 4
# Id   cp   ncp   Name  Z   mult     Volume            Pop             Lap          electrons
  1    1    1      P    15  --   1.55955779E+02  1.55057141E+01 -9.83773089E-01  5.40977607E+00
  2    2    2      P    15  --   1.53489990E+02  1.52464564E+01 -9.66999156E-01  5.42399152E+00
  3    3    3      P    15  --   1.56777644E+02  1.51909765E+01 -9.89908581E-01  5.41489590E+00
  4    4    4      P    15  --   1.45163560E+02  1.52034936E+01 -1.05102572E+00  5.40711141E+00
  5    5    5      P    15  --   1.44540963E+02  1.53343841E+01 -1.09858536E+00  5.39230343E+00
  6    6    6      P    15  --   1.43786990E+02  1.52492466E+01 -1.08785909E+00  5.39383354E+00
  7    7    7      Ca   20  --   1.98524861E+02  1.93147972E+01  1.25719977E+00  9.82829621E+00
  8    8    8      Ca   20  --   1.98682164E+02  1.94119062E+01  1.32205144E+00  9.81950063E+00
  9    9    9      Sm   62  --   2.21715300E+02  5.91291243E+01  1.30433941E+00  1.06577388E+01
  10   10   10     Sm   62  --   2.30891871E+02  5.92813504E+01  1.29452562E+00  1.06708718E+01
  11   11   11     Sm   62  --   2.36359606E+02  5.94862815E+01  1.30345307E+00  1.06507636E+01
  12   12   12     Sm   62  --   2.26960134E+02  5.95479581E+01  1.23339555E+00  1.06343703E+01
  13   13   13     Sm   62  --   2.22339482E+02  5.95949107E+01  1.21367359E+00  1.06373987E+01
  14   14   14     Sm   62  --   2.21673125E+02  6.03863579E+01  1.20581385E+00  1.06728497E+01
  15   15   15     Sm   62  --   2.27719638E+02  6.19120990E+01  1.38738823E+00  1.06746446E+01
  16   16   16     Sm   62  --   2.24925873E+02  5.85910056E+01  1.30483160E+00  1.06610578E+01
  17   17   17     Sm   62  --   2.20059552E+02  5.88251344E+01  1.20866837E+00  1.06707720E+01
  18   18   18     Sm   62  --   2.23666509E+02  5.92115035E+01  1.21353460E+00  1.06459182E+01
  19   19   19     Po   84  --   2.36025354E+02  8.85896628E+01 -1.11594002E+00  1.81772079E+01
  20   20   20     Po   84  --   2.32111748E+02  8.23866218E+01 -1.13567467E+00  1.81699996E+01
  21   21   21     Po   84  --   2.33492744E+02  8.15365985E+01 -1.11157939E+00  1.81659845E+01
  22   22   22     Po   84  --   2.48378400E+02  8.25460298E+01 -1.02303044E+00  1.82103449E+01
  23   23   23     Po   84  --   2.35063628E+02  8.34421150E+01 -1.16891942E+00  1.81669272E+01
  24   24   24     Po   84  --   2.42497055E+02  7.81259340E+01 -1.20816995E+00  1.81409141E+01
  25   25   25     Po   84  --   2.43386026E+02  8.03804037E+01 -1.19413768E+00  1.81376361E+01
  26   26   26     Po   84  --   2.32930656E+02  7.83520264E+01 -1.11327253E+00  1.81648919E+01
------------------------------------------------------------------------------------------------
  Sum                            5.45711865E+03  1.38178209E+03  2.14289919E-10  3.04000000E+02
```

critic2 took 25.0 s, reading the grids included, with 16 threads (Intel(R) Xeon(R) Processor @ 2.80GHz).

| Element | Valence | Mean N | Hirshfeld charge (e) | Bader charge (e) |
| --- | --- | --- | --- | --- |
| Ca | 10 | 9.824 | +0.176 | +1.448 |
| Sm | 11 | 10.658 | +0.342 | +1.643 |
| Po | 18 | 18.167 | -0.167 | -1.120 |
| P | 5 | 5.407 | -0.407 | -1.727 |

The nominal charges are oxidation states that were assumed with the composition, and not calculated, so they need not be this structure's. Against them the mean Bader charges are Ca +1.45 for +2 (72%), Sm +1.64 for +3 (55%), Po -1.12 for -2 (56%) and P -1.73 for -3 (58%).

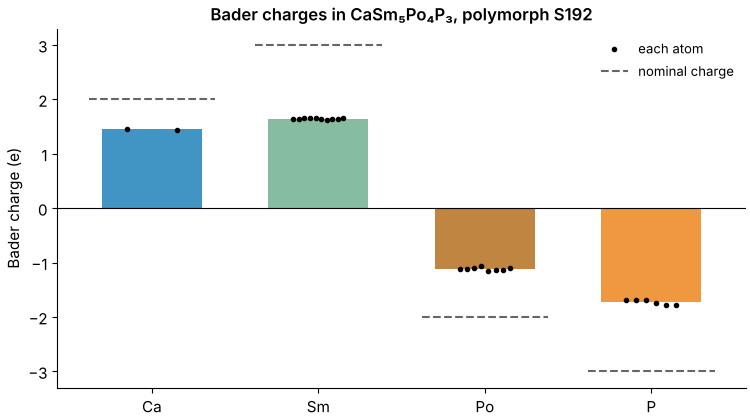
The Bader charge of each atom (dots) and each element's mean (bars), with the assumed nominal charges (dashed).

Neighbours are pairs with no third atom in the sphere that they span, and within 1.2 times either atom's nearest distance, with each distance scaled by the two covalent radii. A contact with under a fifth of the density of the densest one between the same elements is left out, as is one whose line dips twice. Along each pair's straight line the density of all electrons was interpolated, and its least value found. That lies close to the bond critical point of an unbent bond. It is low where closed shells touch, and higher where electrons are shared. Its place divides the distance into two radii.

| Pair | Distance (Å) | In the cell | Least density (e/Å³) | First radius (Å) | Second radius (Å) |
| --- | --- | --- | --- | --- | --- |
| Sm4–P1 | 2.763 | 1 | 0.339 | 1.38 | 1.38 |
| Sm9–P3 | 2.767 | 1 | 0.347 | 1.38 | 1.38 |
| Sm2–P1 | 2.769 | 1 | 0.338 | 1.38 | 1.38 |
| Sm10–P3 | 2.784 | 1 | 0.324 | 1.39 | 1.39 |
| Sm3–P3 | 2.796 | 1 | 0.322 | 1.40 | 1.40 |
| Sm6–P1 | 2.798 | 1 | 0.326 | 1.40 | 1.40 |
| Sm5–P2 | 2.812 | 1 | 0.311 | 1.41 | 1.41 |
| Sm8–P5 | 2.827 | 1 | 0.302 | 1.41 | 1.41 |
| Sm1–P6 | 2.830 | 1 | 0.302 | 1.42 | 1.42 |
| Sm8–P2 | 2.836 | 1 | 0.298 | 1.42 | 1.42 |
| Sm6–P2 | 2.867 | 1 | 0.281 | 1.40 | 1.46 |
| Sm3–P2 | 2.885 | 1 | 0.275 | 1.41 | 1.47 |
| Sm10–P6 | 2.885 | 1 | 0.271 | 1.41 | 1.47 |
| Sm7–P4 | 2.896 | 1 | 0.266 | 1.42 | 1.48 |
| Sm6–P5 | 2.903 | 1 | 0.265 | 1.42 | 1.48 |
| Sm5–P5 | 2.908 | 1 | 0.260 | 1.42 | 1.48 |
| Sm5–P6 | 2.908 | 1 | 0.259 | 1.42 | 1.48 |
| Sm1–P4 | 2.912 | 1 | 0.259 | 1.43 | 1.49 |
| Sm9–P6 | 2.942 | 1 | 0.246 | 1.44 | 1.50 |
| Sm2–P4 | 2.988 | 1 | 0.226 | 1.46 | 1.52 |
| Sm10–P4 | 2.997 | 1 | 0.221 | 1.47 | 1.53 |
| Sm4–P5 | 3.011 | 1 | 0.217 | 1.48 | 1.54 |
| Sm4–P4 | 3.097 | 1 | 0.185 | 1.49 | 1.61 |
| Sm9–P4 | 3.113 | 1 | 0.180 | 1.49 | 1.62 |
| Sm7–Po4 | 3.066 | 1 | 0.262 | 1.44 | 1.62 |
| Sm1–Po5 | 3.104 | 1 | 0.245 | 1.46 | 1.65 |
| Sm2–Po4 | 3.142 | 1 | 0.229 | 1.48 | 1.67 |
| Sm7–Po1 | 3.143 | 1 | 0.229 | 1.48 | 1.67 |
| Sm1–Po2 | 3.146 | 1 | 0.227 | 1.48 | 1.67 |
| Sm8–Po8 | 3.151 | 1 | 0.222 | 1.48 | 1.67 |
| Sm7–Po6 | 3.152 | 1 | 0.228 | 1.48 | 1.67 |
| Sm8–Po7 | 3.152 | 1 | 0.223 | 1.48 | 1.67 |
| Sm4–Po6 | 3.158 | 1 | 0.220 | 1.48 | 1.67 |
| Sm7–Po3 | 3.167 | 1 | 0.217 | 1.49 | 1.68 |
| Sm9–Po5 | 3.184 | 1 | 0.212 | 1.50 | 1.69 |
| Sm9–Po1 | 3.196 | 1 | 0.223 | 1.50 | 1.69 |
| Sm10–Po7 | 3.200 | 1 | 0.203 | 1.50 | 1.70 |
| Sm8–Po4 | 3.204 | 1 | 0.203 | 1.51 | 1.70 |
| Sm3–Po3 | 3.205 | 1 | 0.221 | 1.51 | 1.70 |
| Sm5–Po5 | 3.205 | 1 | 0.203 | 1.51 | 1.70 |
| Sm4–Po8 | 3.208 | 1 | 0.201 | 1.51 | 1.70 |
| Sm2–Po2 | 3.210 | 1 | 0.217 | 1.51 | 1.70 |
| Sm6–Po4 | 3.223 | 1 | 0.195 | 1.51 | 1.71 |
| Sm9–Po2 | 3.224 | 1 | 0.197 | 1.52 | 1.71 |
| Sm1–Po8 | 3.232 | 1 | 0.193 | 1.52 | 1.71 |
| Sm4–Po2 | 3.233 | 1 | 0.192 | 1.52 | 1.71 |
| Sm5–Po3 | 3.233 | 1 | 0.191 | 1.52 | 1.71 |
| Sm3–Po7 | 3.243 | 1 | 0.210 | 1.49 | 1.75 |
| Sm10–Po1 | 3.244 | 1 | 0.190 | 1.52 | 1.72 |
| Sm6–Po2 | 3.261 | 1 | 0.182 | 1.53 | 1.73 |
| Sm7–Po8 | 3.265 | 1 | 0.182 | 1.50 | 1.76 |
| Sm6–Po8 | 3.270 | 1 | 0.195 | 1.50 | 1.77 |
| Sm2–Po6 | 3.280 | 1 | 0.195 | 1.51 | 1.77 |
| Sm1–Po3 | 3.285 | 1 | 0.176 | 1.51 | 1.77 |
| Sm10–Po3 | 3.289 | 1 | 0.174 | 1.51 | 1.78 |
| Sm8–Po6 | 3.300 | 1 | 0.169 | 1.52 | 1.78 |
| Sm5–Po7 | 3.312 | 1 | 0.170 | 1.52 | 1.79 |
| Sm3–Po1 | 3.365 | 1 | 0.155 | 1.55 | 1.82 |
| Sm3–Po5 | 3.371 | 1 | 0.151 | 1.55 | 1.82 |
| Sm2–Po1 | 3.381 | 1 | 0.151 | 1.56 | 1.83 |
| Ca2–P5 | 2.969 | 1 | 0.152 | 1.34 | 1.63 |
| Ca2–P6 | 2.969 | 1 | 0.152 | 1.34 | 1.63 |
| Ca1–P1 | 2.973 | 1 | 0.151 | 1.34 | 1.64 |
| Ca1–P2 | 2.986 | 1 | 0.153 | 1.34 | 1.64 |
| Ca1–P3 | 2.996 | 1 | 0.146 | 1.35 | 1.65 |
| Ca1–P5 | 3.038 | 1 | 0.132 | 1.34 | 1.70 |
| Ca2–P1 | 3.046 | 1 | 0.134 | 1.34 | 1.71 |
| Ca2–P3 | 3.062 | 1 | 0.130 | 1.35 | 1.71 |
| Ca1–P6 | 3.094 | 1 | 0.119 | 1.36 | 1.73 |
| Ca2–Po6 | 3.176 | 1 | 0.135 | 1.37 | 1.81 |
| Ca2–Po7 | 3.252 | 1 | 0.119 | 1.37 | 1.89 |
| Ca1–Po5 | 3.308 | 1 | 0.117 | 1.39 | 1.92 |
| Sm5–Sm6 | 3.823 | 1 | 0.081 | 1.91 | 1.91 |
| Sm1–Sm10 | 3.917 | 1 | 0.076 | 2.00 | 1.92 |
| Sm3–Sm8 | 3.991 | 1 | 0.075 | 1.96 | 2.04 |
| Sm2–Sm7 | 4.119 | 1 | 0.072 | 1.98 | 2.14 |
| Sm7–Sm9 | 4.241 | 1 | 0.065 | 2.29 | 1.95 |
| Ca2–Sm5 | 3.900 | 1 | 0.057 | 1.68 | 2.22 |
| Ca1–Sm10 | 3.957 | 1 | 0.057 | 1.62 | 2.33 |
| Ca1–Sm4 | 3.968 | 1 | 0.058 | 1.63 | 2.34 |
| Ca1–Sm8 | 4.046 | 1 | 0.060 | 1.62 | 2.43 |
| Ca2–Sm6 | 4.048 | 1 | 0.060 | 1.62 | 2.43 |
| Ca2–Sm9 | 4.061 | 1 | 0.059 | 1.62 | 2.44 |
| Ca1–Ca2 | 4.114 | 1 | 0.044 | 1.77 | 2.34 |
| Ca1–Ca2 | 4.181 | 1 | 0.046 | 1.76 | 2.42 |

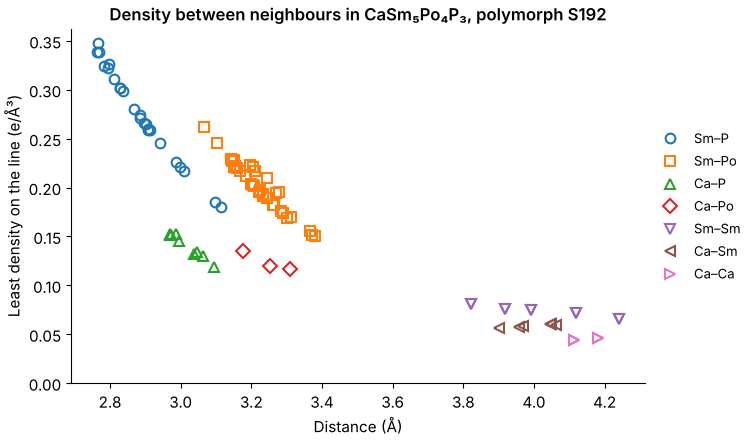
The least electron density on the straight line between each pair of neighbours, against their distance.

This is the density in e/Å³ along the densest contact of each pair of elements, against the share of the way from the first atom to the second.

| Share | Sm–P, 2.77 Å | Sm–Po, 3.07 Å | Ca–P, 2.99 Å | Ca–Po, 3.18 Å | Sm–Sm, 3.82 Å | Ca–Sm, 4.05 Å | Ca–Ca, 4.18 Å |
| --- | --- | --- | --- | --- | --- | --- | --- |
| 0.15 | 23.4 | 14.7 | 5.44 | 5.05 | 5.95 | 3.03 | 2.76 |
| 0.20 | 6.75 | 4.78 | 3.21 | 2.7 | 2.34 | 1.03 | 0.878 |
| 0.25 | 3.27 | 2.37 | 1.5 | 1.16 | 0.93 | 0.315 | 0.256 |
| 0.30 | 1.76 | 1.18 | 0.653 | 0.478 | 0.363 | 0.115 | 0.0912 |
| 0.35 | 0.951 | 0.6 | 0.301 | 0.22 | 0.165 | 0.0675 | 0.0531 |
| 0.40 | 0.553 | 0.35 | 0.178 | 0.142 | 0.103 | 0.0601 | 0.0463 |
| 0.45 | 0.388 | 0.268 | 0.153 | 0.14 | 0.0851 | 0.0627 | 0.0462 |
| 0.50 | 0.347 | 0.272 | 0.175 | 0.176 | 0.0808 | 0.0672 | 0.0468 |
| 0.55 | 0.376 | 0.331 | 0.226 | 0.245 | 0.0838 | 0.073 | 0.0468 |
| 0.60 | 0.453 | 0.447 | 0.307 | 0.36 | 0.101 | 0.0859 | 0.0474 |
| 0.65 | 0.566 | 0.66 | 0.421 | 0.561 | 0.163 | 0.126 | 0.0544 |
| 0.70 | 0.695 | 1.11 | 0.565 | 0.963 | 0.36 | 0.264 | 0.092 |
| 0.75 | 0.832 | 2.39 | 0.717 | 2.05 | 0.928 | 0.699 | 0.256 |
| 0.80 | 1.21 | 6.59 | 0.971 | 5.66 | 2.34 | 1.9 | 0.875 |
| 0.85 | 4.21 | 18.8 | 2.86 | 16.9 | 5.95 | 4.92 | 2.75 |

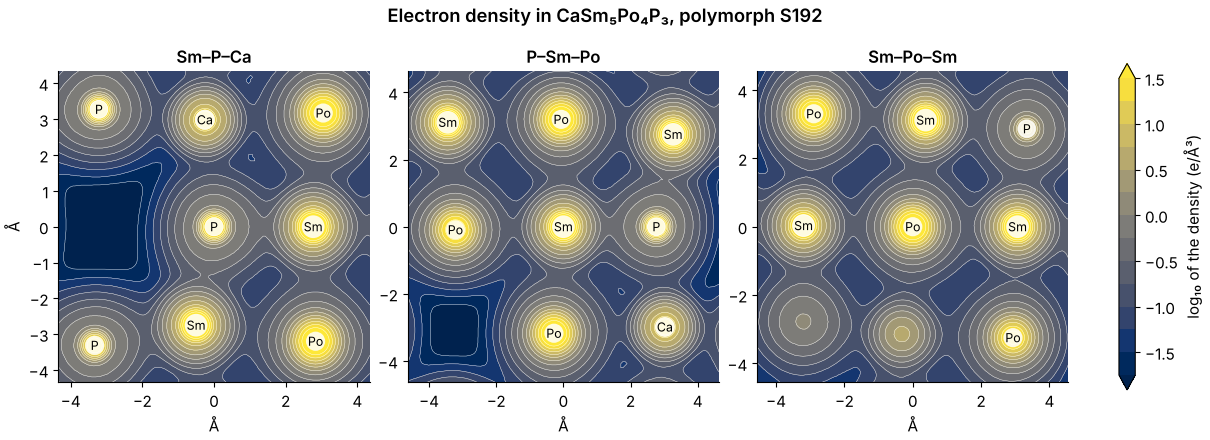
The density of all electrons in planes through Sm–P–Ca, P–Sm–Po and Sm–Po–Sm, with contours a quarter of a decade apart. Atoms within 0.35 Å of a plane are labelled.

The electron localisation function, ELF, is near 1 where electrons pair, 0.5 in a uniform gas, and near 0 between closed shells. It was found from the smooth valence orbitals on a grid of 48×60×70 points, so it is only qualitative near a nucleus, and means nothing inside the cores. These are its values along the same lines.

| Share | Sm–P | Sm–Po | Ca–P | Ca–Po | Sm–Sm | Ca–Sm | Ca–Ca |
| --- | --- | --- | --- | --- | --- | --- | --- |
| 0.25 | 0.76 | 0.78 | 0.83 | 0.81 | 0.68 | 0.36 | 0.31 |
| 0.30 | 0.76 | 0.74 | 0.61 | 0.51 | 0.37 | 0.06 | 0.04 |
| 0.35 | 0.66 | 0.55 | 0.25 | 0.14 | 0.10 | 0.03 | 0.03 |
| 0.40 | 0.45 | 0.28 | 0.08 | 0.07 | 0.06 | 0.06 | 0.05 |
| 0.45 | 0.30 | 0.22 | 0.14 | 0.18 | 0.09 | 0.11 | 0.07 |
| 0.50 | 0.36 | 0.38 | 0.41 | 0.48 | 0.11 | 0.12 | 0.08 |
| 0.55 | 0.59 | 0.56 | 0.70 | 0.66 | 0.09 | 0.10 | 0.07 |
| 0.60 | 0.76 | 0.58 | 0.81 | 0.63 | 0.06 | 0.07 | 0.05 |
| 0.65 | 0.83 | 0.56 | 0.85 | 0.58 | 0.09 | 0.07 | 0.03 |
| 0.70 | 0.83 | 0.55 | 0.84 | 0.57 | 0.37 | 0.24 | 0.04 |
| 0.75 | 0.77 | 0.42 | 0.80 | 0.47 | 0.68 | 0.62 | 0.30 |

| Pair | Mean ELF where the density is least |
| --- | --- |
| Sm–P | 0.28 |
| Sm–Po | 0.23 |
| Ca–P | 0.11 |
| Ca–Po | 0.10 |
| Sm–Sm | 0.12 |
| Ca–Sm | 0.07 |
| Ca–Ca | 0.06 |

Its maxima above 0.6 that lie over 0.45 Å from every nucleus mark bonding pairs, lone pairs, or the closed outer shell of an anion or a cation. One this close to a heavy atom can lie inside its core. In a void with almost no density the function is unreliable. Those over 0.5 Å beyond the nearest atom's covalent radius aren't listed. This is the highest beside each site.

| Nearest site | ELF | Fractional position | Distance (Å) | Next nearest | Its distance (Å) |
| --- | --- | --- | --- | --- | --- |
| P3 | 0.87 | 0.792 0.617 0.571 | 1.00 | Ca1 | 2.14 |
| P1 | 0.87 | 0.667 0.517 0.371 | 1.01 | Ca1 | 2.13 |
| Ca1 | 0.87 | 0.812 0.383 0.571 | 0.60 | Po5 | 2.72 |
| Ca2 | 0.87 | 0.250 0.633 0.486 | 0.58 | Po7 | 2.69 |
| P2 | 0.86 | 0.708 0.067 0.529 | 0.95 | Sm3 | 2.14 |
| P5 | 0.86 | 0.167 0.400 0.429 | 0.95 | Ca2 | 2.03 |
| P6 | 0.85 | 0.396 0.483 0.600 | 0.99 | Ca2 | 2.05 |
| P4 | 0.85 | 0.708 0.517 0.929 | 0.92 | Sm1 | 2.01 |
| Sm3 | 0.81 | 0.938 0.017 0.657 | 0.83 | Po5 | 2.56 |
| Sm2 | 0.81 | 0.312 0.700 0.071 | 0.81 | Po1 | 2.58 |
| Sm6 | 0.81 | 0.479 0.183 0.257 | 0.78 | Po4 | 2.46 |
| Sm9 | 0.81 | 0.125 0.500 0.857 | 0.76 | Po2 | 2.46 |
| Sm8 | 0.81 | 0.021 0.000 0.314 | 0.78 | Po6 | 2.54 |
| Sm4 | 0.81 | 0.000 0.450 0.157 | 0.82 | Po2 | 2.42 |
| Sm1 | 0.81 | 0.625 0.267 0.857 | 0.80 | Po3 | 2.49 |
| Sm5 | 0.80 | 0.438 0.167 0.643 | 0.82 | Po3 | 2.44 |
| Sm10 | 0.80 | 0.562 0.783 0.771 | 0.81 | Po3 | 2.52 |
| Sm7 | 0.80 | 0.792 0.950 0.043 | 0.84 | Po8 | 2.43 |
| Po5 | 0.69 | 0.896 0.317 0.657 | 1.46 | Ca1 | 1.86 |
| Po7 | 0.68 | 0.333 0.750 0.471 | 1.45 | Ca2 | 1.99 |
| Po6 | 0.68 | 0.021 0.650 0.357 | 1.47 | Ca2 | 1.98 |
| Po1 | 0.67 | 0.021 0.733 0.900 | 1.51 | Sm9 | 2.13 |
| Po4 | 0.67 | 0.542 0.833 0.200 | 1.46 | Sm2 | 2.46 |
| Po2 | 0.66 | 0.354 0.500 0.014 | 1.44 | Sm2 | 2.06 |
| Po3 | 0.66 | 0.750 0.000 0.786 | 1.46 | Sm3 | 1.95 |
| Po8 | 0.66 | 0.688 0.167 0.143 | 1.42 | Sm6 | 2.03 |

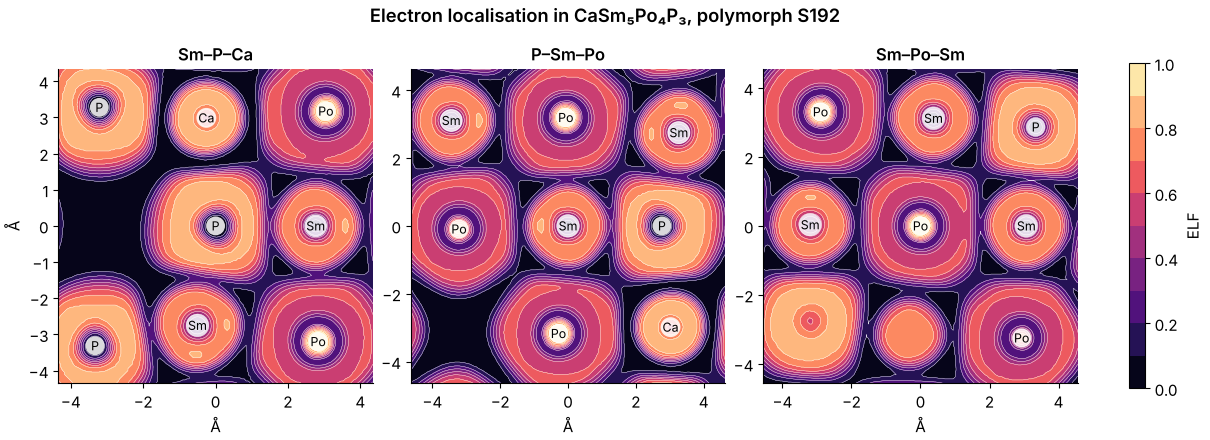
The electron localisation function of the valence electrons in planes through Sm–P–Ca, P–Sm–Po and Sm–Po–Sm. Atoms within 0.35 Å of a plane are labelled, and values inside their cores mean nothing. Any specks or ragged edges where the density is low are numerical noise.

VASP averages an electron's electrostatic energy in the smooth density over a small sphere round each nucleus. Between atoms of one element, a lower energy tends to bind the core electrons more tightly. It isn't a core level, which also feels exchange and correlation, and the true shape of the atom's own shells inside its sphere. So calculated core levels can split by more or less. These are VASP's values in eV, with the atoms in order of atomic number.

```
 average (electrostatic) potential at core
       1-132.9246       2-133.0249       3-132.9446       4-133.6617       5-133.3378
       6-133.3998       7-100.6783       8-101.0069       9 -39.9188      10 -39.6990
      11 -39.7402      12 -39.8281      13 -39.7330      14 -39.3813      15 -40.0088
      16 -39.7407      17 -39.5507      18 -39.7521      19 -64.6297      20 -64.7011
      21 -64.8195      22 -64.3572      23 -64.5452      24 -64.7154      25 -64.6534
      26 -64.8041
```

| Site | Energy at the core (eV) | Below the element's mean (eV) | Madelung potential of the Bader charges (V) | Of the nominal charges (V) |
| --- | --- | --- | --- | --- |
| Ca1 | -100.678 | -0.16 | -11.79 | -18.92 |
| Ca2 | -101.007 | +0.16 | -11.80 | -19.05 |
| Sm1 | -39.919 | +0.18 | -12.48 | -21.77 |
| Sm2 | -39.699 | -0.04 | -12.09 | -21.46 |
| Sm3 | -39.740 | 0.00 | -12.68 | -23.03 |
| Sm4 | -39.828 | +0.09 | -12.74 | -22.77 |
| Sm5 | -39.733 | 0.00 | -13.21 | -24.10 |
| Sm6 | -39.381 | -0.35 | -13.02 | -23.78 |
| Sm7 | -40.009 | +0.27 | -12.17 | -21.42 |
| Sm8 | -39.741 | +0.01 | -13.07 | -23.90 |
| Sm9 | -39.551 | -0.18 | -12.14 | -21.54 |
| Sm10 | -39.752 | +0.02 | -12.79 | -22.85 |
| Po1 | -64.630 | -0.02 | +8.79 | +16.60 |
| Po2 | -64.701 | +0.05 | +9.04 | +17.08 |
| Po3 | -64.820 | +0.17 | +8.28 | +15.68 |
| Po4 | -64.357 | -0.30 | +7.20 | +14.03 |
| Po5 | -64.545 | -0.11 | +8.58 | +15.08 |
| Po6 | -64.715 | +0.06 | +8.92 | +15.30 |
| Po7 | -64.653 | 0.00 | +8.41 | +14.16 |
| Po8 | -64.804 | +0.15 | +8.35 | +15.85 |
| P1 | -132.925 | -0.29 | +14.42 | +24.38 |
| P2 | -133.025 | -0.19 | +14.33 | +24.86 |
| P3 | -132.945 | -0.27 | +14.54 | +24.50 |
| P4 | -133.662 | +0.45 | +15.95 | +29.06 |
| P5 | -133.338 | +0.12 | +15.60 | +25.48 |
| P6 | -133.400 | +0.18 | +16.05 | +26.68 |

The Madelung potentials are Ewald sums over point charges at the other nuclei. A higher one binds electrons more tightly, but it leaves out the atom's own charge and the shapes of its neighbours, so it need not follow small shifts. Their energy, E = ½ Σ qV, is -9.13 eV per atom with the Bader charges and -28.24 with the nominal ones.
